# Raman spectra of a single crystal: Al3Co2Cu9B2P2Cl36, polymorph F2

The nominal charges in Al3Co2Cu9B2P2Cl36 are Al +3, Co +3, Cu +1, B +3, P +3 and Cl -1.

The state of this polymorph that was run is F2-1.

The modes are from r²SCAN+rVV10 with a Hubbard U of 4.46 eV on Co, and the response to a field from HSE06, in our DFT code. The log of the vibrations tells of the spins and the U.

A single crystal shows a mode's Raman tensor entry by entry. With the laser polarised along i and the analyser along j, a line's area goes as the square of the entry ij, summed over a degenerate mode's partners, times (ν₀ − ν)⁴ (n + 1)/ν, as in a powder. The tensors are those calculated for the Raman spectrum, in the Cartesian axes of the relaxed cell, and are printed in its log.

The largest area is that of the mode at 436 cm⁻¹ (A) in the geometry zz, where the squared entry is 14.4442 Å⁴/amu. With that as 100, at 532 nm and 300 K, the areas are:

| cm⁻¹ | Symmetry | xx | yy | zz | yz | xz | xy |
| --- | --- | --- | --- | --- | --- | --- | --- |
| 27.5 | A | 15.6 | 1.2 | 53.1 | 2.4 | 0.0 | 0.3 |
| 32.9 | A | 20.3 | 28.5 | 0.2 | 3.2 | 17.0 | 3.6 |
| 34.0 | A | 2.2 | 1.2 | 0.4 | 1.0 | 0.1 | 1.3 |
| 36.0 | A | 2.7 | 7.0 | 1.0 | 0.0 | 1.2 | 0.4 |
| 37.3 | A | 0.5 | 3.0 | 6.6 | 0.0 | 0.1 | 0.9 |
| 39.3 | A | 1.9 | 0.3 | 23.3 | 7.1 | 9.3 | 1.8 |
| 41.5 | A | 2.6 | 11.5 | 0.0 | 0.0 | 2.1 | 0.3 |
| 41.7 | A | 2.9 | 0.1 | 1.9 | 0.3 | 0.1 | 2.4 |
| 43.0 | A | 0.2 | 0.0 | 0.0 | 2.2 | 8.7 | 0.2 |
| 43.9 | A | 0.1 | 1.1 | 14.8 | 0.1 | 9.3 | 0.2 |
| 46.2 | A | 11.4 | 1.6 | 0.0 | 1.8 | 0.3 | 2.7 |
| 46.7 | A | 1.0 | 1.2 | 1.0 | 0.5 | 0.0 | 3.5 |
| 47.6 | A | 3.0 | 0.0 | 0.1 | 0.2 | 0.7 | 0.8 |
| 48.8 | A | 7.0 | 0.3 | 0.0 | 2.5 | 0.3 | 0.9 |
| 49.3 | A | 0.0 | 0.3 | 2.8 | 0.9 | 0.6 | 1.6 |
| 49.6 | A | 6.4 | 1.5 | 0.1 | 1.4 | 0.1 | 0.0 |
| 51.1 | A | 0.2 | 1.6 | 6.1 | 0.0 | 0.1 | 2.6 |
| 51.8 | A | 6.0 | 1.3 | 4.9 | 0.1 | 10.2 | 0.6 |
| 52.9 | A | 0.4 | 1.3 | 0.0 | 1.2 | 4.1 | 0.0 |
| 54.6 | A | 9.1 | 6.6 | 25.5 | 0.1 | 1.6 | 1.1 |
| 55.7 | A | 0.9 | 0.0 | 1.0 | 0.3 | 2.4 | 0.2 |
| 56.6 | A | 0.9 | 16.2 | 1.8 | 12.9 | 0.0 | 0.3 |
| 58.7 | A | 1.1 | 0.2 | 0.9 | 3.8 | 0.0 | 0.1 |
| 58.8 | A | 0.7 | 0.3 | 0.2 | 1.0 | 1.5 | 0.0 |
| 60.4 | A | 0.0 | 24.1 | 7.6 | 1.1 | 9.2 | 0.4 |
| 61.2 | A | 1.2 | 0.4 | 3.0 | 2.1 | 1.3 | 0.0 |
| 62.9 | A | 0.1 | 0.3 | 0.3 | 1.5 | 2.2 | 2.2 |
| 63.7 | A | 1.0 | 0.2 | 3.0 | 0.9 | 0.2 | 6.5 |
| 64.1 | A | 1.6 | 8.2 | 12.9 | 5.9 | 0.0 | 6.3 |
| 64.7 | A | 1.0 | 4.3 | 9.5 | 0.0 | 1.0 | 0.0 |
| 66.2 | A | 0.8 | 1.1 | 2.0 | 0.4 | 1.7 | 1.0 |
| 68.2 | A | 1.9 | 2.9 | 0.2 | 0.2 | 3.5 | 1.2 |
| 69.5 | A | 3.3 | 4.6 | 8.8 | 3.2 | 0.0 | 0.0 |
| 70.4 | A | 0.1 | 0.2 | 0.2 | 1.8 | 0.2 | 2.4 |
| 71.5 | A | 0.2 | 1.1 | 0.1 | 0.4 | 2.3 | 0.0 |
| 72.9 | A | 2.5 | 8.2 | 1.1 | 0.7 | 0.0 | 2.4 |
| 74.2 | A | 2.1 | 0.1 | 1.9 | 1.7 | 0.0 | 0.4 |
| 74.8 | A | 0.2 | 4.6 | 0.6 | 0.3 | 0.1 | 1.3 |
| 76.8 | A | 0.8 | 0.3 | 2.4 | 0.2 | 1.5 | 1.1 |
| 77.5 | A | 2.5 | 3.2 | 0.0 | 0.5 | 7.5 | 3.6 |
| 78.0 | A | 0.1 | 0.0 | 3.9 | 4.6 | 0.1 | 1.3 |
| 80.1 | A | 0.0 | 5.6 | 6.5 | 4.0 | 1.7 | 0.3 |
| 81.0 | A | 0.7 | 0.0 | 0.0 | 0.2 | 0.5 | 0.1 |
| 81.7 | A | 0.7 | 0.0 | 0.8 | 0.9 | 0.1 | 0.5 |
| 83.3 | A | 0.0 | 0.5 | 4.3 | 1.8 | 0.1 | 0.2 |
| 83.8 | A | 3.2 | 0.0 | 0.2 | 0.1 | 0.2 | 0.1 |
| 86.0 | A | 0.9 | 3.7 | 0.2 | 0.5 | 1.3 | 1.3 |
| 87.2 | A | 1.5 | 0.2 | 0.8 | 4.3 | 0.6 | 0.3 |
| 88.0 | A | 2.7 | 1.9 | 2.3 | 0.2 | 0.1 | 0.0 |
| 89.7 | A | 3.7 | 0.4 | 0.3 | 0.8 | 2.9 | 0.0 |
| 91.8 | A | 3.9 | 1.1 | 0.2 | 2.8 | 0.2 | 1.0 |
| 94.2 | A | 4.3 | 3.1 | 4.9 | 0.5 | 2.5 | 0.0 |
| 96.9 | A | 3.3 | 2.0 | 0.0 | 0.1 | 4.1 | 0.0 |
| 97.0 | A | 8.4 | 1.3 | 2.3 | 0.0 | 0.2 | 0.8 |
| 99.5 | A | 2.2 | 1.2 | 0.3 | 3.2 | 0.0 | 0.2 |
| 100.8 | A | 6.1 | 0.7 | 0.0 | 0.1 | 0.0 | 0.1 |
| 102.3 | A | 4.1 | 1.2 | 1.4 | 1.2 | 0.5 | 0.7 |
| 103.4 | A | 1.3 | 2.0 | 0.0 | 0.1 | 0.5 | 0.5 |
| 105.2 | A | 7.4 | 0.6 | 0.0 | 1.0 | 2.0 | 0.7 |
| 106.0 | A | 0.0 | 0.0 | 0.6 | 0.0 | 4.3 | 2.9 |
| 107.7 | A | 4.6 | 0.8 | 0.6 | 0.0 | 0.3 | 0.5 |
| 110.3 | A | 26.6 | 4.7 | 0.0 | 0.0 | 1.0 | 0.2 |
| 112.9 | A | 0.8 | 0.2 | 2.1 | 0.5 | 0.4 | 0.6 |
| 115.6 | A | 0.0 | 1.0 | 0.1 | 8.4 | 0.7 | 0.0 |
| 120.7 | A | 0.0 | 0.9 | 0.5 | 1.3 | 0.0 | 2.8 |
| 123.7 | A | 0.4 | 1.5 | 1.0 | 2.2 | 0.1 | 1.0 |
| 125.8 | A | 0.1 | 8.3 | 0.0 | 0.8 | 1.5 | 0.5 |
| 130.4 | A | 2.4 | 0.2 | 0.0 | 0.0 | 0.4 | 0.4 |
| 133.2 | A | 0.0 | 0.8 | 1.0 | 0.2 | 0.7 | 1.6 |
| 134.8 | A | 2.4 | 25.1 | 0.0 | 5.4 | 1.3 | 0.8 |
| 135.7 | A | 0.1 | 2.9 | 0.0 | 0.1 | 0.8 | 3.0 |
| 138.7 | A | 0.5 | 1.7 | 0.1 | 0.9 | 0.0 | 0.3 |
| 144.1 | A | 2.4 | 0.1 | 0.0 | 1.1 | 0.2 | 2.7 |
| 145.5 | A | 0.7 | 4.0 | 0.2 | 2.7 | 0.5 | 2.7 |
| 147.5 | A | 0.0 | 0.1 | 0.5 | 0.1 | 0.8 | 0.8 |
| 155.1 | A | 1.1 | 0.1 | 0.1 | 0.0 | 1.1 | 1.3 |
| 158.3 | A | 0.3 | 0.2 | 1.0 | 0.1 | 0.0 | 1.7 |
| 159.5 | A | 0.1 | 6.8 | 1.8 | 0.9 | 0.0 | 0.4 |
| 161.8 | A | 0.2 | 1.6 | 0.7 | 0.6 | 0.5 | 0.5 |
| 164.9 | A | 0.2 | 0.7 | 1.0 | 0.4 | 0.0 | 0.9 |
| 165.6 | A | 0.2 | 0.0 | 0.7 | 2.2 | 0.0 | 0.3 |
| 168.1 | A | 0.6 | 2.4 | 0.0 | 2.5 | 0.2 | 0.0 |
| 170.9 | A | 11.3 | 0.1 | 1.3 | 3.9 | 0.0 | 1.1 |
| 173.8 | A | 13.7 | 0.8 | 17.5 | 5.8 | 3.8 | 7.5 |
| 175.9 | A | 3.2 | 6.7 | 1.4 | 18.4 | 1.3 | 6.3 |
| 176.6 | A | 0.4 | 0.0 | 2.3 | 0.5 | 0.3 | 0.6 |
| 180.2 | A | 4.1 | 0.1 | 0.2 | 0.3 | 3.1 | 3.3 |
| 184.4 | A | 0.5 | 5.5 | 0.2 | 0.1 | 0.1 | 0.2 |
| 187.6 | A | 4.1 | 4.7 | 0.7 | 0.0 | 0.2 | 1.0 |
| 192.4 | A | 1.9 | 1.9 | 0.0 | 0.1 | 0.1 | 0.7 |
| 194.3 | A | 2.9 | 0.5 | 0.1 | 3.6 | 0.2 | 0.1 |
| 203.3 | A | 0.1 | 0.9 | 4.5 | 0.0 | 5.5 | 0.3 |
| 205.7 | A | 0.0 | 2.6 | 0.7 | 3.8 | 8.5 | 1.3 |
| 208.3 | A | 0.0 | 0.4 | 3.8 | 1.0 | 0.0 | 0.5 |
| 208.7 | A | 6.9 | 0.0 | 0.2 | 0.0 | 1.3 | 1.1 |
| 211.4 | A | 4.4 | 4.3 | 0.0 | 0.9 | 0.5 | 0.3 |
| 213.9 | A | 0.6 | 2.8 | 14.8 | 0.3 | 0.0 | 0.0 |
| 216.1 | A | 0.0 | 4.9 | 3.5 | 0.0 | 2.4 | 0.2 |
| 218.8 | A | 3.0 | 0.0 | 0.4 | 4.5 | 1.8 | 0.4 |
| 221.4 | A | 0.4 | 0.0 | 5.7 | 7.6 | 0.0 | 0.1 |
| 230.3 | A | 13.5 | 0.0 | 3.8 | 0.9 | 4.4 | 0.2 |
| 231.8 | A | 5.3 | 13.8 | 4.6 | 0.3 | 3.1 | 8.8 |
| 235.7 | A | 1.5 | 4.9 | 0.6 | 0.1 | 0.4 | 0.2 |
| 238.8 | A | 1.3 | 1.5 | 1.0 | 0.0 | 0.0 | 0.0 |
| 240.3 | A | 0.1 | 0.8 | 6.0 | 1.0 | 0.4 | 3.1 |
| 240.4 | A | 1.2 | 0.2 | 11.6 | 0.1 | 0.9 | 0.4 |
| 242.1 | A | 2.5 | 14.1 | 2.5 | 4.5 | 9.0 | 2.2 |
| 243.0 | A | 3.4 | 4.7 | 18.0 | 4.9 | 0.8 | 6.2 |
| 243.9 | A | 3.0 | 0.2 | 6.3 | 2.3 | 3.9 | 3.0 |
| 245.2 | A | 2.1 | 8.6 | 7.1 | 3.9 | 3.4 | 1.7 |
| 248.4 | A | 0.2 | 0.6 | 1.8 | 9.1 | 0.4 | 0.0 |
| 249.7 | A | 2.2 | 0.3 | 0.4 | 0.0 | 0.1 | 2.2 |
| 252.9 | A | 5.5 | 5.1 | 0.1 | 0.0 | 0.1 | 0.5 |
| 253.8 | A | 0.0 | 0.0 | 2.8 | 0.1 | 0.4 | 0.2 |
| 265.0 | A | 1.5 | 1.2 | 2.8 | 1.9 | 1.6 | 0.1 |
| 266.1 | A | 0.0 | 2.2 | 3.6 | 3.9 | 0.1 | 0.8 |
| 269.2 | A | 0.3 | 2.1 | 2.7 | 1.4 | 0.5 | 0.1 |
| 270.8 | A | 1.7 | 1.2 | 0.1 | 0.0 | 0.0 | 0.0 |
| 277.9 | A | 0.1 | 0.4 | 1.1 | 0.4 | 0.5 | 0.8 |
| 279.7 | A | 1.0 | 0.0 | 14.3 | 0.9 | 0.2 | 1.3 |
| 285.3 | A | 0.0 | 0.6 | 0.0 | 0.0 | 0.6 | 0.0 |
| 287.9 | A | 1.2 | 0.0 | 0.2 | 0.0 | 2.0 | 0.1 |
| 291.4 | A | 4.9 | 1.1 | 0.8 | 0.1 | 0.2 | 0.0 |
| 293.0 | A | 0.3 | 0.9 | 0.9 | 0.5 | 0.4 | 0.6 |
| 295.2 | A | 0.0 | 0.3 | 0.4 | 0.9 | 0.1 | 0.0 |
| 298.7 | A | 10.8 | 7.6 | 4.9 | 1.5 | 0.9 | 0.0 |
| 303.1 | A | 10.7 | 1.6 | 7.2 | 0.1 | 0.6 | 1.1 |
| 304.3 | A | 19.8 | 9.0 | 14.5 | 3.2 | 0.0 | 0.0 |
| 317.0 | A | 0.3 | 0.6 | 0.5 | 0.0 | 2.9 | 0.5 |
| 325.0 | A | 0.8 | 0.3 | 3.1 | 1.0 | 0.0 | 0.5 |
| 334.9 | A | 1.8 | 0.1 | 0.7 | 0.0 | 0.4 | 0.2 |
| 335.8 | A | 2.1 | 3.0 | 2.2 | 0.0 | 0.0 | 0.1 |
| 337.7 | A | 8.5 | 12.4 | 6.0 | 0.0 | 0.0 | 0.1 |
| 340.2 | A | 28.4 | 34.8 | 34.0 | 0.2 | 0.0 | 0.1 |
| 346.4 | A | 5.0 | 13.1 | 11.5 | 0.0 | 0.1 | 0.1 |
| 380.7 | A | 0.4 | 2.9 | 5.6 | 0.1 | 0.5 | 0.1 |
| 394.9 | A | 9.7 | 6.0 | 4.6 | 0.1 | 0.1 | 0.2 |
| 435.8 | A | 38.4 | 67.7 | 100.0 | 1.9 | 2.1 | 1.3 |
| 443.0 | A | 0.0 | 0.0 | 0.9 | 0.1 | 0.6 | 0.1 |
| 461.4 | A | 0.0 | 0.1 | 0.0 | 0.2 | 0.0 | 0.0 |
| 462.5 | A | 0.6 | 0.6 | 0.5 | 0.0 | 0.1 | 0.1 |
| 467.2 | A | 4.8 | 2.2 | 0.2 | 0.3 | 0.1 | 0.0 |
| 474.4 | A | 1.5 | 0.3 | 0.1 | 0.1 | 0.1 | 0.0 |
| 479.1 | A | 0.1 | 0.0 | 0.3 | 0.0 | 0.1 | 0.4 |
| 480.8 | A | 0.1 | 0.6 | 0.0 | 0.0 | 0.0 | 0.3 |
| 487.2 | A | 2.9 | 0.4 | 0.7 | 0.9 | 2.0 | 0.2 |
| 491.0 | A | 0.4 | 0.8 | 0.6 | 0.2 | 0.2 | 1.0 |
| 499.9 | A | 0.4 | 0.2 | 0.7 | 0.1 | 0.3 | 1.8 |
| 507.2 | A | 4.6 | 0.6 | 10.2 | 0.1 | 0.1 | 4.4 |
| 531.0 | A | 3.2 | 34.3 | 5.2 | 0.0 | 0.5 | 0.0 |
| 534.8 | A | 0.9 | 4.1 | 0.0 | 0.2 | 0.1 | 0.0 |
| 558.5 | A | 0.9 | 0.0 | 5.8 | 0.3 | 0.8 | 0.5 |
| 634.1 | A | 0.1 | 1.0 | 0.7 | 0.6 | 0.1 | 0.6 |
| 640.8 | A | 0.7 | 0.1 | 1.2 | 1.1 | 0.5 | 1.4 |
| 644.3 | A | 0.2 | 0.3 | 1.0 | 0.0 | 2.4 | 0.1 |
| 646.3 | A | 0.0 | 0.6 | 1.9 | 0.4 | 0.5 | 0.0 |
| 706.7 | A | 0.7 | 0.0 | 0.4 | 0.1 | 0.0 | 0.4 |
| 768.4 | A | 0.3 | 0.4 | 0.1 | 0.0 | 0.0 | 0.0 |
| 821.3 | A | 0.6 | 0.0 | 0.1 | 0.0 | 0.1 | 0.0 |

The polar modes' values are for transverse waves, and a geometry that makes a longitudinal or an oblique wave would shift them.

The Raman tensors are static ones, which hold for a laser well below the crystal's electronic transitions. On its k-mesh, r²SCAN+rVV10+U gives 0.89 eV for both the gap and the smallest direct gap. The HSE06 run for the field gives a gap of 2.34 eV on its own mesh. The laser's 2.33 eV lies within the range of these gaps, so the light may be absorbed, and the scattering may be resonant or nearly so.

These gaps are only a guide to where absorption starts, since semilocal functionals tend to make gaps too small, a k-mesh can miss the band edges, and excitons are left out. The modes' frequencies and symmetries don't depend on the laser, but the strengths are those of scattering far from resonance, and a spectrum measured with this laser may have different ones.

A band gap doesn't give the energies of any transitions within the d shell of Co, which can lie below it. One near the laser's energy could change the lines' strengths.

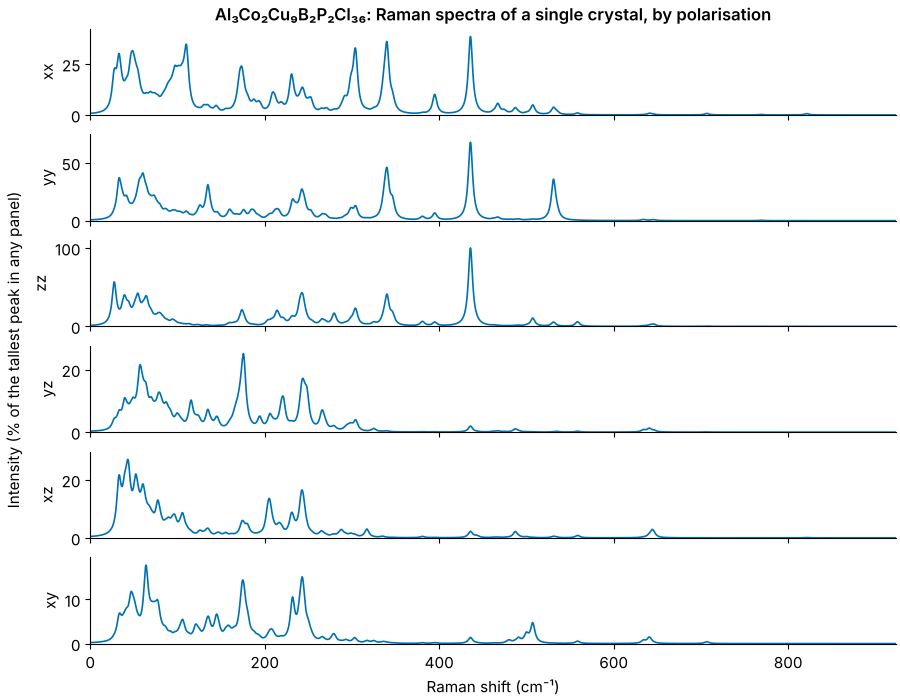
The Raman spectra of a single crystal of polymorph F2 of Al3Co2Cu9B2P2Cl36 at 532 nm and 300 K, with resonance left out. Each panel's two letters are the Cartesian axes along which the incoming and the scattered light are polarised, and each has its own scale. Lines are drawn 6 cm⁻¹ wide.
